# Inelastic neutron scattering: AlAg10B5Se6S8, polymorph F3

The nominal charges in AlAg10B5Se6S8 are Al +3, Ag +1, B +3, Se -2 and S -2.

The phonons here are calculated in the learned interatomic potential that was used for the structure search.

A neutron that creates a phonon loses that phonon's energy, so the scattering at each momentum transfer Q maps the spectrum. For one mode of angular frequency ω and eigenvector e, the strength is |Σ b·exp(−Q·U·Q/2)·(Q·e)/√m|²·(n + 1)·ħ/(2ω). Σ runs over the primitive cell's N atoms, b is the natural element's coherent scattering length in pymatgen's table, U the atom's mean square displacement, m its mass and n the mode's occupation. The dynamical matrix is taken at Q with the atoms' positions in its phases, so e already holds the phase factor through which the atoms interfere. S(Q, E) is the sum of the strengths in an energy bin, averaged over the directions of Q, and divided by N and by the bin's width. Modes under 0.1 THz are left out.

Polymorph F3 is an ensemble of orderings, and the values are those of ordering F3-1 (P1, 30 atoms) alone. It stands for 85% of the weight at 300 K, which is its own and that of any other orderings that weren't calculated and are assigned to it. It is periodic, so disorder among the sites isn't included.

## Polymorph F3

The phonons are the learned potential's, from a supercell of 1950 atoms. In each of 40 shells of Q, 0.25 1/Å thick, 100 vectors were drawn at random. The table gives S(Q, E) in thousandths of fm² per meV and atom, averaged over ranges of Q in 1/Å. Empty rows are skipped. Below the optical modes the scattering comes from few of the vectors, and is the least sure. Warming fills the low modes, but its thermal factor also weakens every one-phonon line, so the warm spectrum can lie under the cold one at high energies.

| Energy (meV) | 20 K, Q 0 to 2 | 20 K, Q 2 to 4 | 20 K, Q 4 to 6 | 20 K, Q 6 to 8 | 20 K, Q 8 to 10 | 300 K, Q 2 to 10 |
| --- | --- | --- | --- | --- | --- | --- |
| 0.0 to 2.6 | 6.7 | 69.6 | 150.1 | 234.9 | 332.7 | 468.9 |
| 2.6 to 5.2 | 5.4 | 77.4 | 201.1 | 329.4 | 490.5 | 557.3 |
| 5.2 to 7.8 | 4.3 | 53.7 | 133.6 | 232.2 | 331.9 | 273.7 |
| 7.8 to 10.4 | 2.3 | 26.2 | 61.3 | 113.0 | 165.4 | 111.6 |
| 10.4 to 13.0 | 2.0 | 18.2 | 43.6 | 80.7 | 115.7 | 74.8 |
| 13.0 to 15.7 | 1.7 | 11.7 | 30.4 | 58.5 | 82.8 | 48.2 |
| 15.7 to 18.3 | 2.1 | 13.8 | 33.4 | 62.3 | 91.0 | 47.2 |
| 18.3 to 20.9 | 2.2 | 11.8 | 31.1 | 58.0 | 83.0 | 38.5 |
| 20.9 to 23.5 | 2.7 | 12.1 | 32.5 | 63.4 | 95.1 | 39.2 |
| 23.5 to 26.1 | 1.6 | 7.8 | 22.2 | 41.9 | 61.7 | 26.8 |
| 26.1 to 28.7 | 0.8 | 4.7 | 12.1 | 23.6 | 34.2 | 15.0 |
| 28.7 to 31.3 | 0.4 | 2.6 | 6.8 | 13.0 | 17.8 | 8.1 |
| 31.3 to 33.9 | 0.4 | 3.0 | 7.4 | 15.1 | 20.2 | 8.8 |
| 33.9 to 36.5 | 0.3 | 2.4 | 5.9 | 11.3 | 15.7 | 7.1 |
| 36.5 to 39.1 | 0.1 | 1.0 | 2.3 | 4.6 | 5.9 | 2.8 |
| 39.1 to 41.7 | 0.2 | 1.1 | 3.3 | 6.5 | 8.6 | 3.5 |
| 41.7 to 44.4 | 0.2 | 1.2 | 3.2 | 6.0 | 8.3 | 3.4 |
| 44.4 to 47.0 | 1.1 | 7.2 | 18.5 | 32.3 | 48.2 | 18.9 |
| 47.0 to 49.6 | 0.2 | 1.2 | 3.2 | 5.7 | 7.9 | 3.2 |
| 49.6 to 52.2 | 0.8 | 5.8 | 15.2 | 26.5 | 36.1 | 14.8 |
| 52.2 to 54.8 | 0.0 | 0.0 | 0.0 | 0.0 | 0.1 | 0.0 |
| 57.4 to 60.0 | 0.1 | 0.8 | 1.9 | 3.5 | 4.8 | 1.9 |
| 60.0 to 62.6 | 0.1 | 0.5 | 1.3 | 2.5 | 3.2 | 1.2 |
| 75.7 to 78.3 | 0.6 | 4.0 | 11.1 | 18.8 | 28.2 | 10.9 |
| 78.3 to 80.9 | 0.5 | 2.7 | 7.4 | 12.2 | 20.6 | 7.5 |
| 80.9 to 83.5 | 0.3 | 2.2 | 5.9 | 9.6 | 14.2 | 5.3 |
| 86.1 to 88.7 | 0.3 | 2.2 | 5.3 | 9.0 | 14.5 | 5.3 |
| 88.7 to 91.3 | 0.3 | 2.1 | 5.3 | 8.3 | 13.8 | 4.1 |
| 91.3 to 93.9 | 0.3 | 1.9 | 5.1 | 8.7 | 13.4 | 4.9 |
| 101.7 to 104.4 | 0.3 | 1.7 | 4.4 | 7.4 | 11.9 | 4.3 |
| 107.0 to 109.6 | 0.4 | 2.3 | 5.8 | 10.8 | 15.8 | 5.7 |
| 109.6 to 112.2 | 0.1 | 1.1 | 2.4 | 4.5 | 6.6 | 2.3 |
| 117.4 to 120.0 | 0.3 | 1.5 | 3.9 | 6.7 | 10.6 | 3.6 |
| 120.0 to 122.6 | 0.2 | 1.0 | 2.2 | 4.7 | 7.3 | 2.5 |
| 122.6 to 125.2 | 0.1 | 0.5 | 1.5 | 2.3 | 2.8 | 1.2 |

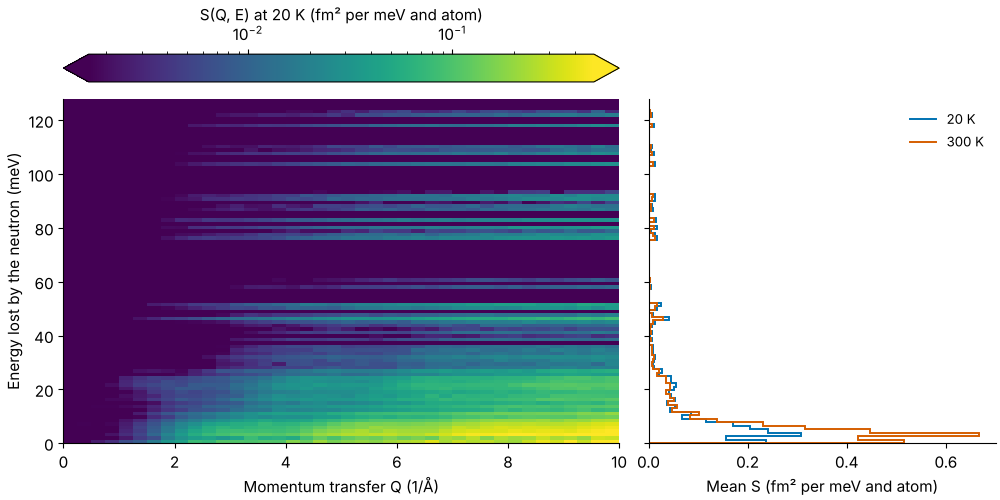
The coherent one-phonon scattering by a powder of F3 at 20 K (left, on a logarithmic scale), and its mean over Q from 2 to 10 1/Å at two temperatures (right). The speckle comes from sampling 100 vectors in each shell of Q.

These are the peaks of the mean spectrum at 20 K. A peak is a bin, 1.30 meV wide, that stands over three combined standard errors above the dip between it and any higher one. The search starts after the first bin that lies wholly above 0.1 THz, and at most the ten highest are listed.

| Energy (meV) | THz | S (fm² per meV and atom) | Standard error of S over ten batches of directions |
| --- | --- | --- | --- |
| 3.3 | 0.79 | 0.3086 | ±0.0037 |
| 11.1 | 2.68 | 0.0863 | ±0.0012 |
| 13.7 | 3.31 | 0.0536 | ±0.0005 |
| 16.3 | 3.94 | 0.0541 | ±0.0008 |
| 21.5 | 5.20 | 0.0555 | ±0.0006 |
| 26.7 | 6.47 | 0.0272 | ±0.0004 |
| 46.3 | 11.20 | 0.0406 | ±0.0006 |
| 51.5 | 12.46 | 0.0246 | ±0.0003 |
| 76.3 | 18.45 | 0.0180 | ±0.0003 |
| 80.2 | 19.40 | 0.0169 | ±0.0004 |

## Limits

As a test, six supercells were drawn from the harmonic phonons' own distribution of displacements, with zero-point motion. This is the rms force that the harmonic constants miss in them, as a share of the whole, at the first of 100, 300 and 600 K where it passes 40%. The test's supercell is smaller than the phonons', and has harmonic constants of its own. A large share need not shift an element's mean frequency much.

| T (K) | All atoms of F3 | B | Al | S | Se | Ag |
| --- | --- | --- | --- | --- | --- | --- |
| 300 | 29% | 21% | 24% | 25% | 31% | 51% |
| 600 | 66% | 29% | 36% | 68% | 47% | 86% |

The bars cover the sampling alone. Incoherent scattering, absorption, scattering by several phonons and the modes' widths are left out, as is which Q and E an instrument can reach. With the force constants interpolated between the supercell's own wave vectors, F3 has imaginary modes down to 0.55i THz, which are left out of any sum that meets them. At q = (0, 1/9, −1/9) in the conventional cell's reciprocal axes, interpolation gives 0.55i THz, and a supercell that holds that wave vector gives 0.25 THz. So that mode is an artefact of the interpolation. False softness tends to overstate the atoms' thermal motion, and makes other values that hang on the lowest modes less sure. In F3 66% of the rms force at 600 K isn't harmonic, so its values at that temperature and above are rough. For Ag in F3 51% of the rms force isn't harmonic at 300 K, so that element's motion is rough from there. No separate long-range electric term is added to the phonons, so the splitting of longitudinal from transverse optical modes is missing at Γ and rough near it. Neutrons are strongly absorbed by natural B, and that absorption is left out.
